# Inelastic neutron scattering: TiXeO3, polymorph S7

The nominal charges in TiXeO3 are Ti +4, Xe +2 and O -2.

The phonons here are calculated in the learned interatomic potential that was used for the structure search.

A neutron that creates a phonon loses that phonon's energy, so the scattering at each momentum transfer Q maps the spectrum. For one mode of angular frequency ω and eigenvector e, the strength is |Σ b·exp(−Q·U·Q/2)·(Q·e)/√m|²·(n + 1)·ħ/(2ω). Σ runs over the primitive cell's N atoms, b is the natural element's coherent scattering length in pymatgen's table, U the atom's mean square displacement, m its mass and n the mode's occupation. The dynamical matrix is taken at Q with the atoms' positions in its phases, so e already holds the phase factor through which the atoms interfere. S(Q, E) is the sum of the strengths in an energy bin, averaged over the directions of Q, and divided by N and by the bin's width. Modes under 0.1 THz are left out.

## Polymorph S7

The phonons are the learned potential's, from a supercell of 1800 atoms. In each of 40 shells of Q, 0.25 1/Å thick, 100 vectors were drawn at random. The table gives S(Q, E) in thousandths of fm² per meV and atom, averaged over ranges of Q in 1/Å. Empty rows are skipped. Below the optical modes the scattering comes from few of the vectors, and is the least sure. Warming fills the low modes, but its thermal factor also weakens every one-phonon line, so the warm spectrum can lie under the cold one at high energies.

| Energy (meV) | 20 K, Q 0 to 2 | 20 K, Q 2 to 4 | 20 K, Q 4 to 6 | 20 K, Q 6 to 8 | 20 K, Q 8 to 10 | 300 K, Q 2 to 10 |
| --- | --- | --- | --- | --- | --- | --- |
| 0.0 to 2.6 | 37.2 | 215.5 | 440.4 | 501.1 | 404.6 | 381.3 |
| 2.6 to 5.2 | 28.8 | 157.2 | 319.0 | 389.4 | 357.4 | 143.2 |
| 5.2 to 7.8 | 16.3 | 85.2 | 160.5 | 162.7 | 119.1 | 54.6 |
| 7.8 to 10.4 | 13.1 | 55.0 | 103.9 | 108.2 | 83.0 | 38.7 |
| 10.4 to 13.0 | 4.1 | 17.8 | 31.7 | 38.1 | 38.7 | 28.2 |
| 13.0 to 15.6 | 0.1 | 5.2 | 11.2 | 20.3 | 31.5 | 28.4 |
| 15.6 to 18.2 | 0.1 | 4.5 | 11.2 | 21.3 | 37.1 | 26.1 |
| 18.2 to 20.8 | 0.4 | 7.2 | 18.1 | 25.3 | 44.6 | 30.3 |
| 20.8 to 23.4 | 0.6 | 6.5 | 20.4 | 25.4 | 42.9 | 28.1 |
| 23.4 to 26.0 | 1.0 | 12.5 | 31.4 | 52.8 | 85.1 | 48.5 |
| 26.0 to 28.6 | 1.6 | 13.7 | 32.3 | 56.0 | 82.7 | 46.7 |
| 28.6 to 31.2 | 1.4 | 10.6 | 23.0 | 43.1 | 65.4 | 34.9 |
| 31.2 to 33.8 | 0.7 | 5.4 | 15.8 | 27.7 | 39.5 | 20.1 |
| 33.8 to 36.4 | 0.2 | 2.2 | 4.8 | 11.8 | 17.0 | 8.3 |
| 36.4 to 39.0 | 0.2 | 3.6 | 9.1 | 14.0 | 23.8 | 11.5 |
| 39.0 to 41.6 | 0.2 | 3.2 | 11.2 | 14.5 | 21.5 | 11.4 |
| 41.6 to 44.2 | 0.5 | 5.8 | 14.8 | 29.3 | 43.8 | 21.0 |
| 44.2 to 46.7 | 1.5 | 10.8 | 27.0 | 40.9 | 69.6 | 32.8 |
| 46.7 to 49.3 | 0.5 | 5.4 | 11.5 | 23.4 | 38.1 | 16.6 |
| 49.3 to 51.9 | 0.2 | 1.3 | 4.1 | 7.1 | 10.9 | 4.9 |
| 51.9 to 54.5 | 0.3 | 1.7 | 5.0 | 9.6 | 12.4 | 5.8 |
| 54.5 to 57.1 | 1.2 | 6.8 | 18.3 | 36.1 | 54.9 | 21.9 |
| 57.1 to 59.7 | 0.9 | 4.4 | 10.8 | 21.3 | 26.9 | 12.2 |
| 59.7 to 62.3 | 0.7 | 3.4 | 9.5 | 17.9 | 24.5 | 10.7 |
| 62.3 to 64.9 | 0.7 | 2.6 | 6.1 | 11.3 | 18.9 | 7.5 |
| 64.9 to 67.5 | 0.1 | 1.2 | 2.6 | 5.9 | 8.9 | 3.8 |
| 67.5 to 70.1 | 0.1 | 1.4 | 3.7 | 7.9 | 11.9 | 5.0 |
| 70.1 to 72.7 | 0.3 | 2.3 | 7.1 | 9.9 | 13.3 | 6.6 |
| 72.7 to 75.3 | 0.4 | 2.3 | 6.8 | 13.2 | 21.1 | 8.6 |
| 75.3 to 77.9 | 0.2 | 0.9 | 2.3 | 4.5 | 6.4 | 2.8 |
| 77.9 to 80.5 | 0.1 | 0.7 | 1.3 | 3.1 | 4.5 | 1.8 |
| 80.5 to 83.1 | 0.1 | 0.4 | 0.8 | 2.0 | 2.6 | 1.0 |
| 83.1 to 85.7 | 1.1 | 6.7 | 17.8 | 32.7 | 49.4 | 17.3 |
| 85.7 to 88.3 | 0.2 | 1.6 | 3.4 | 8.9 | 9.3 | 3.8 |
| 88.3 to 90.9 | 0.0 | 0.4 | 0.6 | 1.3 | 2.2 | 0.7 |
| 90.9 to 93.5 | 0.2 | 1.0 | 2.2 | 4.0 | 5.4 | 2.3 |
| 93.5 to 96.1 | 0.5 | 1.4 | 4.3 | 9.0 | 12.3 | 5.2 |
| 96.1 to 98.7 | 0.6 | 2.3 | 6.4 | 10.6 | 18.5 | 7.2 |
| 98.7 to 101.3 | 0.5 | 1.6 | 4.5 | 8.2 | 10.1 | 4.8 |
| 101.3 to 103.9 | 0.2 | 1.0 | 2.9 | 5.0 | 5.6 | 2.8 |
| 103.9 to 106.5 | 0.1 | 0.6 | 1.5 | 3.5 | 3.3 | 1.7 |
| 106.5 to 109.1 | 0.1 | 0.4 | 1.1 | 1.1 | 1.8 | 0.8 |
| 109.1 to 111.7 | 0.0 | 0.0 | 0.0 | 0.0 | 0.0 | 0.0 |
| 194.8 to 197.4 | 0.3 | 3.0 | 2.9 | 2.4 | 2.6 | 0.1 |

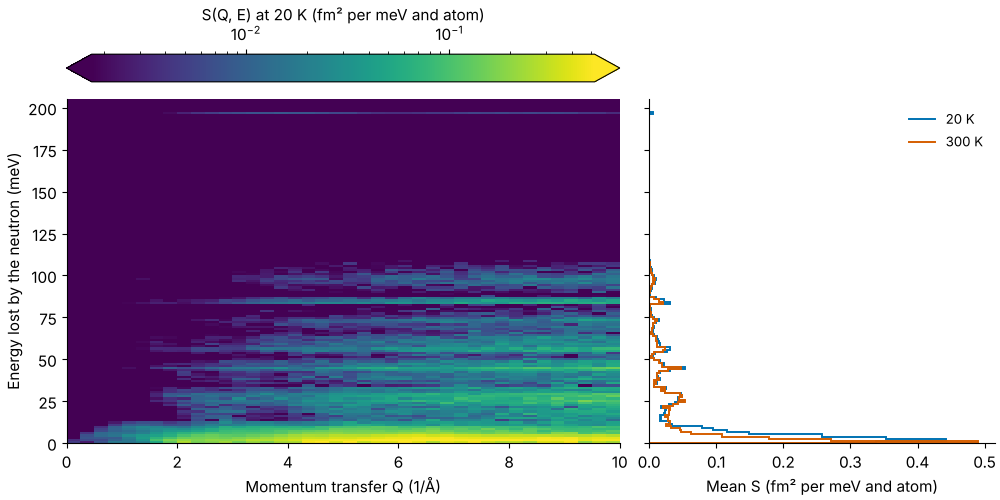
The coherent one-phonon scattering by a powder of S7 at 20 K (left, on a logarithmic scale), and its mean over Q from 2 to 10 1/Å at two temperatures (right). The speckle comes from sampling 100 vectors in each shell of Q.

These are the peaks of the mean spectrum at 20 K. A peak is a bin, 1.30 meV wide, that stands over three combined standard errors above the dip between it and any higher one. The search starts after the first bin that lies wholly above 0.1 THz, and at most the ten highest are listed. The spectrum is highest at 1.9 meV, with S = 0.4427 ±0.0062, but that bin doesn't pass this test, so the table omits it.

| Energy (meV) | THz | S (fm² per meV and atom) | Standard error of S over ten batches of directions |
| --- | --- | --- | --- |
| 20.1 | 4.87 | 0.0245 | ±0.0015 |
| 25.3 | 6.12 | 0.0517 | ±0.0027 |
| 33.1 | 8.01 | 0.0256 | ±0.0013 |
| 38.3 | 9.26 | 0.0169 | ±0.0008 |
| 44.8 | 10.83 | 0.0530 | ±0.0033 |
| 56.5 | 13.66 | 0.0309 | ±0.0013 |
| 73.4 | 17.74 | 0.0141 | ±0.0008 |
| 83.8 | 20.25 | 0.0307 | ±0.0009 |
| 98.0 | 23.71 | 0.0105 | ±0.0006 |
| 196.7 | 47.57 | 0.0055 | ±0.0001 |

## Limits

As a test, six supercells were drawn from the harmonic phonons' own distribution of displacements, with zero-point motion. This is the rms force that the harmonic constants miss in them, as a share of the whole, at the first of 100, 300 and 600 K where it passes 40%. The test's supercell is smaller than the phonons', and has harmonic constants of its own. A large share need not shift an element's mean frequency much.

| T (K) | All atoms of S7 | O | Ti | Xe |
| --- | --- | --- | --- | --- |
| 100 | 93% | 97% | 18% | 63% |

The bars cover the sampling alone. Incoherent scattering, absorption, scattering by several phonons and the modes' widths are left out, as is which Q and E an instrument can reach. For these phonons DFT's structure of S7 was relaxed afresh in the learned potential, which changed it by 2.0% in volume and up to 0.74 Å in an atom's place. The phonons are those of the result, which can differ from the search's structure too. With the force constants interpolated between the supercell's own wave vectors, S7 has imaginary modes down to 1.31i THz, which are left out of any sum that meets them. At q = (0, 0, 1/2) in the conventional cell's reciprocal axes, interpolation gives 1.31i THz, and a supercell that holds that wave vector gives 0.03 THz. So that mode is an artefact of the interpolation. False softness tends to overstate the atoms' thermal motion, and makes other values that hang on the lowest modes less sure. In S7 93% of the rms force at 100 K isn't harmonic, so its values at that temperature and above are rough. No separate long-range electric term is added to the phonons, so the splitting of longitudinal from transverse optical modes is missing at Γ and rough near it. The potential has no spins, and magnetic scattering is left out.
